# The melt: density, structure, diffusion, conductivity and viscosity: RbMg2Tl4HgI10, polymorph F1

The nominal charges in RbMg2Tl4HgI10 are Rb +1, Mg +2, Tl +1, Hg +1 and I -1.

Classical molecular dynamics of the melt in a learned interatomic potential, with diffusion from mean squared displacements and viscosity from the Green–Kubo relation. A melt has no memory of a polymorph, so this holds for the composition. The box holds 288 atoms for 82 ps, so the melt cannot part into two liquids or lose a gas as a real one might, and diffusion in so small a box is somewhat too slow. The nuclei are classical, and the potential has no explicit electrons.

A box of 288 atoms was melted at 1354 K and drawn out into a cube. Copies were run at 1.05, 1.2 and 1.35 times 750 K, from which a slab of polymorph F1 showed signs of melting beside its melt in the runs on the crystal. The melting point may lie well below that. Each settled for 12 ps and was measured for 20 ps at zero pressure, and then ran for 50 ps at its mean volume with a weak thermostat. The time step was 3 fs.

A run is left out if it swelled to over 2.5 times the volume of the crystal at rest, as when something boils off, or if its volume drifted steadily by over 6% from the first three tenths of the measured stretch to the last three. So is any run hotter than one that swelled.

| T (K) | Volume over the crystal's | Drift (%) | Kept |
| --- | --- | --- | --- |
| 790 | 1.30 ± 0.01 | 0.7 | yes |
| 900 | 1.35 ± 0.01 | -1.0 | yes |
| 1010 | 1.38 ± 0.01 | 1.2 | yes |

## Density and heat capacity

The enthalpy is measured from the crystal at rest, whose volume is 37.71 Å³ per atom. Errors are from five blocks, and are doubled, since a melt's blocks are correlated. The density is 1.66054 × 134.513/V, where 134.513 is the mean atomic mass.

| T set (K) | T found (K) | Enthalpy (meV/atom) | V (Å³/atom) | Density (g/cm³) |
| --- | --- | --- | --- | --- |
| 790 | 780 | 293.8 ± 7.1 | 48.90 ± 0.35 | 4.567 ± 0.033 |
| 900 | 900 | 339.4 ± 2.5 | 51.03 ± 0.55 | 4.377 ± 0.047 |
| 1010 | 1005 | 373.9 ± 6.2 | 52.15 ± 0.50 | 4.283 ± 0.041 |

A melt that is still settling, or boiling, shows a drift. These are successive tenths of each measured stretch, as the enthalpy and V.

| Tenth | 790 K | 900 K | 1010 K |
| --- | --- | --- | --- |
| 1 | 289.2, 48.52 | 344.1, 50.46 | 368.0, 51.81 |
| 2 | 298.7, 49.46 | 330.3, 51.24 | 360.5, 52.14 |
| 3 | 290.6, 48.41 | 338.2, 51.17 | 370.1, 51.78 |
| 4 | 277.9, 48.38 | 347.4, 51.83 | 386.5, 52.93 |
| 5 | 284.7, 48.44 | 336.9, 51.53 | 386.3, 52.80 |
| 6 | 291.2, 48.78 | 345.3, 52.01 | 370.6, 50.83 |
| 7 | 303.7, 49.62 | 339.6, 50.65 | 366.4, 51.57 |
| 8 | 296.0, 48.77 | 339.9, 51.01 | 370.7, 51.60 |
| 9 | 299.5, 48.99 | 341.7, 50.00 | 380.1, 52.80 |
| 10 | 306.8, 49.67 | 330.2, 50.39 | 379.3, 53.22 |

A straight line's slope is Σ (T − T̄) y / Σ (T − T̄)², with the temperatures found, and its error is from the points' errors or their scatter, whichever is larger. With y = ln V the expansion is 7.28/25350 = 287 ± 53 × 10⁻⁶/K, and with y the enthalpy the heat capacity is 9033/25350 = 0.3563 meV/K per atom, or 4.14 ± 0.49 k.

## Structure

g(r) is the density of one element's atoms at a distance r from another's, over their mean density. It was gathered in steps of 0.05 Å, and is printed in steps of 0.1 Å from the first that isn't empty.

At 790 K:

| r (Å) | Mg–Mg | Mg–Rb | Mg–I | Mg–Hg | Mg–Tl | Rb–Rb | Rb–I | Rb–Hg | Rb–Tl | I–I | I–Hg | I–Tl | Hg–Hg | Hg–Tl | Tl–Tl |
| --- | --- | --- | --- | --- | --- | --- | --- | --- | --- | --- | --- | --- | --- | --- | --- |
| 2.35 | 0 | 0 | 0.02 | 0 | 0 | 0 | 0 | 0 | 0 | 0 | 0.01 | 0 | 0.12 | 0 | 0 |
| 2.45 | 0 | 0 | 0.74 | 0 | 0 | 0 | 0 | 0 | 0 | 0 | 0.19 | 0 | 2.28 | 0 | 0 |
| 2.55 | 0 | 0 | 4.16 | 0.03 | 0 | 0 | 0 | 0 | 0 | 0 | 1.41 | 0 | 8.57 | 0 | 0 |
| 2.65 | 0 | 0 | 8.75 | 0.10 | 0 | 0 | 0 | 0 | 0 | 0 | 3.26 | 0 | 11.12 | 0 | 0 |
| 2.75 | 0 | 0 | 9.17 | 0.05 | 0 | 0 | 0 | 0 | 0 | 0 | 3.59 | 0.03 | 4.56 | 0.09 | 0 |
| 2.85 | 0 | 0 | 6.51 | 0.15 | 0 | 0 | 0 | 0 | 0 | 0 | 2.64 | 0.21 | 2.90 | 0.26 | 0.01 |
| 2.95 | 0 | 0 | 3.70 | 0.08 | 0 | 0 | 0.01 | 0 | 0 | 0 | 1.73 | 0.73 | 2.54 | 0.51 | 0.02 |
| 3.05 | 0.02 | 0 | 1.86 | 0.08 | 0 | 0 | 0.07 | 0 | 0 | 0 | 1.20 | 1.56 | 1.49 | 0.71 | 0.04 |
| 3.15 | 0.02 | 0 | 1.06 | 0.17 | 0.03 | 0 | 0.44 | 0 | 0 | 0 | 0.93 | 2.27 | 1.88 | 1.09 | 0.08 |
| 3.25 | 0.11 | 0 | 0.51 | 0.18 | 0.03 | 0 | 1.05 | 0.03 | 0.01 | 0.01 | 0.95 | 3.03 | 1.64 | 1.30 | 0.21 |
| 3.35 | 0.14 | 0.02 | 0.35 | 0.25 | 0.09 | 0 | 2.03 | 0.12 | 0.05 | 0.02 | 0.88 | 3.34 | 1.96 | 1.08 | 0.32 |
| 3.45 | 0.22 | 0.06 | 0.28 | 0.23 | 0.16 | 0 | 2.74 | 0.17 | 0.10 | 0.06 | 0.93 | 3.21 | 1.90 | 1.36 | 0.43 |
| 3.55 | 0.55 | 0.15 | 0.22 | 0.30 | 0.38 | 0 | 3.20 | 0.30 | 0.10 | 0.17 | 1.05 | 2.82 | 0.98 | 1.29 | 0.53 |
| 3.65 | 0.56 | 0.22 | 0.23 | 0.32 | 0.45 | 0.05 | 3.52 | 0.44 | 0.18 | 0.38 | 1.05 | 2.48 | 1.03 | 1.28 | 0.56 |
| 3.75 | 0.59 | 0.37 | 0.17 | 0.39 | 0.55 | 0.05 | 2.94 | 0.71 | 0.18 | 0.66 | 1.05 | 2.05 | 1.42 | 1.40 | 0.68 |
| 3.85 | 0.64 | 0.51 | 0.21 | 0.45 | 0.83 | 0.14 | 2.71 | 0.49 | 0.24 | 1.00 | 1.02 | 1.71 | 1.03 | 1.40 | 0.73 |
| 3.95 | 0.93 | 0.80 | 0.22 | 0.46 | 0.95 | 0.09 | 2.33 | 0.55 | 0.33 | 1.39 | 1.09 | 1.39 | 1.45 | 1.36 | 0.84 |
| 4.05 | 1.02 | 0.93 | 0.23 | 0.57 | 1.19 | 0.34 | 1.93 | 0.61 | 0.43 | 1.77 | 1.03 | 1.27 | 1.90 | 1.40 | 0.85 |
| 4.15 | 0.97 | 1.32 | 0.27 | 0.62 | 1.38 | 0.44 | 1.66 | 0.80 | 0.50 | 1.98 | 1.02 | 1.13 | 1.28 | 1.36 | 1.05 |
| 4.25 | 1.10 | 1.51 | 0.27 | 0.72 | 1.62 | 0.31 | 1.31 | 0.95 | 0.72 | 2.16 | 0.93 | 0.93 | 1.34 | 1.39 | 1.02 |
| 4.35 | 1.13 | 1.76 | 0.32 | 0.68 | 1.56 | 0.55 | 1.19 | 1.18 | 0.74 | 2.17 | 0.87 | 0.83 | 1.35 | 1.31 | 1.10 |
| 4.45 | 1.03 | 2.11 | 0.40 | 0.73 | 1.83 | 0.24 | 1.05 | 1.04 | 0.80 | 2.16 | 0.87 | 0.75 | 1.88 | 1.27 | 1.11 |
| 4.55 | 1.30 | 2.05 | 0.42 | 0.67 | 1.68 | 0.97 | 0.90 | 1.02 | 0.87 | 2.04 | 0.86 | 0.69 | 1.07 | 1.22 | 1.28 |
| 4.65 | 0.89 | 2.38 | 0.42 | 0.69 | 1.65 | 0.44 | 0.80 | 1.01 | 0.88 | 1.89 | 0.85 | 0.66 | 1.05 | 1.33 | 1.31 |
| 4.75 | 1.05 | 2.29 | 0.52 | 0.78 | 1.62 | 0.46 | 0.73 | 0.99 | 1.03 | 1.66 | 0.76 | 0.63 | 1.34 | 1.11 | 1.26 |
| 4.85 | 0.94 | 2.03 | 0.55 | 0.71 | 1.66 | 0.64 | 0.66 | 0.97 | 1.09 | 1.50 | 0.83 | 0.61 | 1.09 | 1.22 | 1.34 |
| 4.95 | 0.81 | 2.05 | 0.58 | 0.71 | 1.57 | 1.21 | 0.65 | 1.08 | 1.15 | 1.35 | 0.85 | 0.60 | 1.13 | 1.24 | 1.36 |
| 5.05 | 0.79 | 1.89 | 0.62 | 0.80 | 1.47 | 1.35 | 0.66 | 1.08 | 1.19 | 1.19 | 0.82 | 0.59 | 1.19 | 1.14 | 1.28 |
| 5.15 | 0.73 | 1.94 | 0.65 | 0.78 | 1.49 | 0.88 | 0.58 | 0.95 | 1.08 | 1.06 | 0.88 | 0.60 | 1.04 | 1.09 | 1.23 |
| 5.25 | 0.63 | 1.88 | 0.73 | 0.66 | 1.44 | 1.13 | 0.61 | 1.08 | 1.26 | 0.95 | 0.84 | 0.60 | 1.03 | 1.17 | 1.27 |
| 5.35 | 0.55 | 1.70 | 0.78 | 0.64 | 1.45 | 1.47 | 0.54 | 0.99 | 1.20 | 0.84 | 0.85 | 0.62 | 0.99 | 1.22 | 1.29 |
| 5.45 | 0.48 | 1.81 | 0.84 | 0.79 | 1.26 | 1.42 | 0.59 | 0.99 | 1.19 | 0.77 | 0.85 | 0.64 | 1.23 | 1.02 | 1.20 |
| 5.55 | 0.47 | 1.77 | 0.86 | 0.87 | 1.40 | 1.43 | 0.64 | 1.04 | 1.22 | 0.77 | 0.80 | 0.63 | 1.12 | 1.17 | 1.23 |
| 5.65 | 0.38 | 1.74 | 0.92 | 0.76 | 1.28 | 1.21 | 0.60 | 1.09 | 1.25 | 0.72 | 0.76 | 0.66 | 1.04 | 1.16 | 1.28 |
| 5.75 | 0.51 | 1.63 | 0.97 | 0.71 | 1.20 | 1.42 | 0.64 | 0.95 | 1.22 | 0.71 | 0.85 | 0.71 | 1.15 | 1.17 | 1.19 |
| 5.85 | 0.44 | 1.72 | 1.01 | 0.94 | 1.17 | 1.39 | 0.66 | 0.98 | 1.17 | 0.71 | 0.89 | 0.76 | 1.23 | 1.09 | 1.13 |
| 5.95 | 0.47 | 1.50 | 1.06 | 0.95 | 1.16 | 1.19 | 0.69 | 0.91 | 1.10 | 0.72 | 0.94 | 0.79 | 1.15 | 1.18 | 1.20 |

At 900 K:

| r (Å) | Mg–Mg | Mg–Rb | Mg–I | Mg–Hg | Mg–Tl | Rb–Rb | Rb–I | Rb–Hg | Rb–Tl | I–I | I–Hg | I–Tl | Hg–Hg | Hg–Tl | Tl–Tl |
| --- | --- | --- | --- | --- | --- | --- | --- | --- | --- | --- | --- | --- | --- | --- | --- |
| 2.35 | 0 | 0 | 0.10 | 0 | 0 | 0 | 0 | 0 | 0 | 0 | 0.01 | 0 | 0 | 0 | 0 |
| 2.45 | 0 | 0 | 0.90 | 0 | 0 | 0 | 0 | 0 | 0 | 0 | 0.23 | 0 | 1.42 | 0 | 0 |
| 2.55 | 0 | 0 | 4.43 | 0.03 | 0 | 0 | 0 | 0 | 0 | 0 | 1.58 | 0 | 9.81 | 0.01 | 0 |
| 2.65 | 0 | 0 | 8.83 | 0.08 | 0 | 0 | 0 | 0 | 0 | 0 | 3.46 | 0.01 | 8.74 | 0.03 | 0 |
| 2.75 | 0 | 0 | 9.31 | 0 | 0 | 0 | 0 | 0 | 0 | 0 | 3.77 | 0.06 | 3.25 | 0.08 | 0 |
| 2.85 | 0 | 0 | 6.64 | 0.04 | 0.01 | 0 | 0 | 0 | 0 | 0 | 2.66 | 0.26 | 1.69 | 0.31 | 0 |
| 2.95 | 0 | 0 | 3.83 | 0.10 | 0.01 | 0 | 0.02 | 0.04 | 0 | 0 | 1.54 | 0.81 | 0.99 | 0.41 | 0.02 |
| 3.05 | 0.02 | 0.02 | 1.97 | 0.08 | 0 | 0 | 0.10 | 0.04 | 0 | 0 | 1.20 | 1.60 | 1.63 | 0.69 | 0.04 |
| 3.15 | 0 | 0 | 1.10 | 0.13 | 0.03 | 0 | 0.51 | 0.07 | 0.01 | 0 | 0.93 | 2.43 | 1.96 | 0.96 | 0.11 |
| 3.25 | 0.10 | 0.03 | 0.59 | 0.14 | 0.06 | 0 | 1.21 | 0.20 | 0.01 | 0 | 1.00 | 3.04 | 2.04 | 1.08 | 0.22 |
| 3.35 | 0.29 | 0.02 | 0.35 | 0.16 | 0.15 | 0 | 2.03 | 0.29 | 0.04 | 0.02 | 0.89 | 3.15 | 1.22 | 1.18 | 0.28 |
| 3.45 | 0.36 | 0.12 | 0.21 | 0.23 | 0.23 | 0.06 | 2.81 | 0.33 | 0.03 | 0.07 | 0.88 | 2.98 | 1.99 | 1.07 | 0.40 |
| 3.55 | 0.59 | 0.07 | 0.22 | 0.32 | 0.36 | 0 | 3.12 | 0.66 | 0.13 | 0.19 | 0.95 | 2.80 | 1.55 | 1.13 | 0.48 |
| 3.65 | 0.56 | 0.17 | 0.18 | 0.32 | 0.59 | 0.05 | 3.08 | 1.14 | 0.18 | 0.36 | 0.94 | 2.39 | 1.36 | 1.14 | 0.59 |
| 3.75 | 0.80 | 0.38 | 0.16 | 0.44 | 0.75 | 0 | 2.86 | 0.82 | 0.28 | 0.66 | 1.06 | 2.06 | 1.49 | 1.23 | 0.62 |
| 3.85 | 0.90 | 0.42 | 0.23 | 0.56 | 0.91 | 0.05 | 2.53 | 0.92 | 0.34 | 0.99 | 0.95 | 1.72 | 0.78 | 1.19 | 0.66 |
| 3.95 | 0.79 | 0.77 | 0.21 | 0.54 | 1.05 | 0 | 2.21 | 0.83 | 0.39 | 1.32 | 1.02 | 1.46 | 0.92 | 1.15 | 0.79 |
| 4.05 | 0.75 | 1.13 | 0.20 | 0.67 | 1.34 | 0.22 | 1.93 | 1.36 | 0.43 | 1.66 | 1.01 | 1.27 | 1.05 | 1.20 | 0.86 |
| 4.15 | 0.96 | 1.15 | 0.27 | 0.80 | 1.46 | 0.29 | 1.57 | 1.34 | 0.51 | 1.89 | 0.88 | 1.09 | 1.05 | 1.32 | 0.93 |
| 4.25 | 1.00 | 1.66 | 0.26 | 0.64 | 1.63 | 0.16 | 1.42 | 1.04 | 0.58 | 2.06 | 0.87 | 0.99 | 0.79 | 1.39 | 0.95 |
| 4.35 | 1.04 | 1.56 | 0.32 | 0.86 | 1.65 | 0.27 | 1.19 | 1.29 | 0.68 | 2.16 | 0.90 | 0.88 | 0.72 | 1.37 | 1.04 |
| 4.45 | 0.97 | 1.87 | 0.38 | 0.76 | 1.68 | 0.33 | 1.01 | 1.27 | 0.88 | 2.10 | 0.90 | 0.81 | 0.84 | 1.17 | 1.06 |
| 4.55 | 0.91 | 1.81 | 0.42 | 0.82 | 1.77 | 0.42 | 0.86 | 1.30 | 0.92 | 2.01 | 0.79 | 0.72 | 0.83 | 1.31 | 1.07 |
| 4.65 | 0.91 | 1.88 | 0.48 | 0.85 | 1.61 | 0.30 | 0.89 | 1.31 | 1.03 | 1.91 | 0.87 | 0.66 | 0.87 | 1.34 | 1.23 |
| 4.75 | 0.78 | 2.05 | 0.51 | 0.86 | 1.58 | 0.51 | 0.79 | 1.24 | 1.08 | 1.71 | 0.92 | 0.66 | 0.67 | 1.47 | 1.17 |
| 4.85 | 0.80 | 2.00 | 0.50 | 0.80 | 1.52 | 0.61 | 0.82 | 1.36 | 1.26 | 1.55 | 0.87 | 0.62 | 0.89 | 1.23 | 1.25 |
| 4.95 | 0.74 | 2.10 | 0.58 | 0.88 | 1.46 | 0.82 | 0.71 | 1.53 | 1.19 | 1.35 | 0.84 | 0.61 | 0.65 | 1.19 | 1.26 |
| 5.05 | 0.63 | 1.99 | 0.60 | 0.94 | 1.40 | 0.62 | 0.68 | 1.21 | 1.15 | 1.19 | 0.85 | 0.63 | 0.87 | 1.25 | 1.26 |
| 5.15 | 0.72 | 1.80 | 0.62 | 0.87 | 1.33 | 0.76 | 0.61 | 1.10 | 1.16 | 1.13 | 0.89 | 0.60 | 0.60 | 1.17 | 1.19 |
| 5.25 | 0.61 | 1.94 | 0.72 | 0.69 | 1.37 | 0.70 | 0.64 | 1.07 | 1.21 | 0.95 | 0.82 | 0.62 | 0.73 | 1.12 | 1.22 |
| 5.35 | 0.65 | 1.82 | 0.75 | 0.93 | 1.34 | 0.96 | 0.63 | 1.26 | 1.21 | 0.90 | 0.82 | 0.64 | 0.85 | 1.16 | 1.27 |
| 5.45 | 0.49 | 1.77 | 0.78 | 1.00 | 1.40 | 0.99 | 0.62 | 0.99 | 1.22 | 0.81 | 0.81 | 0.65 | 0.73 | 1.16 | 1.27 |
| 5.55 | 0.41 | 1.59 | 0.85 | 0.86 | 1.31 | 0.87 | 0.66 | 1.09 | 1.44 | 0.78 | 0.79 | 0.64 | 0.75 | 1.13 | 1.24 |
| 5.65 | 0.35 | 1.72 | 0.90 | 0.82 | 1.25 | 0.97 | 0.64 | 1.03 | 1.32 | 0.77 | 0.79 | 0.69 | 0.77 | 1.19 | 1.22 |
| 5.75 | 0.41 | 1.55 | 0.98 | 1.02 | 1.28 | 0.98 | 0.67 | 1.01 | 1.28 | 0.74 | 0.80 | 0.71 | 0.81 | 1.11 | 1.12 |
| 5.85 | 0.43 | 1.53 | 0.97 | 0.88 | 1.24 | 1.01 | 0.67 | 1.09 | 1.27 | 0.72 | 0.93 | 0.77 | 0.99 | 1.10 | 1.17 |
| 5.95 | 0.45 | 1.44 | 1.05 | 1.02 | 1.16 | 1.00 | 0.71 | 0.94 | 1.20 | 0.71 | 0.89 | 0.79 | 0.95 | 1.13 | 1.22 |

At 1010 K:

| r (Å) | Mg–Mg | Mg–Rb | Mg–I | Mg–Hg | Mg–Tl | Rb–Rb | Rb–I | Rb–Hg | Rb–Tl | I–I | I–Hg | I–Tl | Hg–Hg | Hg–Tl | Tl–Tl |
| --- | --- | --- | --- | --- | --- | --- | --- | --- | --- | --- | --- | --- | --- | --- | --- |
| 2.35 | 0 | 0 | 0.09 | 0 | 0 | 0 | 0 | 0 | 0 | 0 | 0.01 | 0 | 0 | 0 | 0 |
| 2.45 | 0 | 0 | 1.26 | 0 | 0 | 0 | 0 | 0 | 0 | 0 | 0.38 | 0 | 2.43 | 0 | 0 |
| 2.55 | 0 | 0 | 4.66 | 0 | 0 | 0 | 0 | 0 | 0 | 0 | 1.76 | 0 | 9.03 | 0 | 0 |
| 2.65 | 0 | 0 | 8.50 | 0.16 | 0 | 0 | 0 | 0 | 0 | 0 | 3.51 | 0.01 | 9.04 | 0.01 | 0 |
| 2.75 | 0 | 0 | 8.97 | 0 | 0.01 | 0 | 0 | 0 | 0 | 0 | 3.46 | 0.09 | 4.59 | 0.08 | 0.01 |
| 2.85 | 0 | 0 | 6.44 | 0.09 | 0 | 0 | 0 | 0 | 0 | 0 | 2.50 | 0.36 | 2.81 | 0.16 | 0.02 |
| 2.95 | 0.04 | 0 | 3.94 | 0.17 | 0.01 | 0 | 0.04 | 0.04 | 0 | 0 | 1.64 | 0.93 | 1.28 | 0.71 | 0.03 |
| 3.05 | 0.02 | 0 | 2.20 | 0.20 | 0.02 | 0 | 0.20 | 0.04 | 0.01 | 0 | 1.10 | 1.88 | 1.19 | 0.58 | 0.13 |
| 3.15 | 0.06 | 0 | 1.29 | 0.13 | 0.04 | 0 | 0.59 | 0.18 | 0.01 | 0 | 0.89 | 2.55 | 1.55 | 0.76 | 0.15 |
| 3.25 | 0.17 | 0.02 | 0.68 | 0.12 | 0.10 | 0 | 1.36 | 0.28 | 0.03 | 0.01 | 0.90 | 2.86 | 1.66 | 0.88 | 0.28 |
| 3.35 | 0.31 | 0.05 | 0.48 | 0.23 | 0.19 | 0 | 2.13 | 0.39 | 0.11 | 0.02 | 0.92 | 2.98 | 1.31 | 1.18 | 0.31 |
| 3.45 | 0.34 | 0.09 | 0.30 | 0.37 | 0.26 | 0 | 2.73 | 0.37 | 0.10 | 0.11 | 1.02 | 2.96 | 1.79 | 1.14 | 0.45 |
| 3.55 | 0.52 | 0.20 | 0.24 | 0.39 | 0.44 | 0.12 | 2.98 | 0.44 | 0.15 | 0.22 | 1.01 | 2.51 | 0.99 | 0.99 | 0.49 |
| 3.65 | 0.76 | 0.29 | 0.23 | 0.56 | 0.52 | 0.05 | 2.98 | 0.85 | 0.23 | 0.42 | 1.08 | 2.29 | 1.27 | 1.06 | 0.56 |
| 3.75 | 0.85 | 0.42 | 0.23 | 0.37 | 0.68 | 0 | 2.80 | 0.84 | 0.26 | 0.76 | 1.02 | 2.03 | 1.25 | 1.26 | 0.67 |
| 3.85 | 0.77 | 0.61 | 0.20 | 0.40 | 0.98 | 0.10 | 2.44 | 0.99 | 0.35 | 1.03 | 1.04 | 1.68 | 0.94 | 1.29 | 0.74 |
| 3.95 | 0.74 | 0.80 | 0.22 | 0.68 | 1.17 | 0.24 | 2.01 | 0.85 | 0.47 | 1.38 | 1.11 | 1.43 | 0.90 | 1.17 | 0.80 |
| 4.05 | 0.82 | 0.86 | 0.26 | 0.71 | 1.28 | 0.18 | 1.83 | 0.81 | 0.53 | 1.58 | 0.97 | 1.28 | 1.12 | 1.28 | 0.87 |
| 4.15 | 0.87 | 1.40 | 0.25 | 0.66 | 1.40 | 0.38 | 1.52 | 0.79 | 0.60 | 1.83 | 0.92 | 1.09 | 1.63 | 1.25 | 0.89 |
| 4.25 | 1.00 | 1.28 | 0.28 | 0.79 | 1.57 | 0.57 | 1.41 | 0.92 | 0.72 | 2.04 | 0.93 | 0.99 | 1.39 | 1.16 | 0.96 |
| 4.35 | 1.03 | 1.67 | 0.28 | 0.76 | 1.48 | 0.47 | 1.17 | 1.18 | 0.70 | 2.05 | 0.95 | 0.88 | 1.05 | 1.17 | 0.98 |
| 4.45 | 0.92 | 1.99 | 0.38 | 0.70 | 1.60 | 0.52 | 1.02 | 1.06 | 0.87 | 2.04 | 0.89 | 0.82 | 0.93 | 1.13 | 1.11 |
| 4.55 | 0.83 | 1.83 | 0.37 | 0.81 | 1.64 | 0.60 | 0.96 | 0.99 | 0.90 | 1.94 | 0.92 | 0.79 | 1.14 | 1.26 | 1.18 |
| 4.65 | 0.92 | 1.84 | 0.48 | 0.88 | 1.61 | 0.71 | 0.85 | 0.87 | 0.99 | 1.86 | 0.90 | 0.73 | 0.78 | 1.18 | 1.19 |
| 4.75 | 0.78 | 1.78 | 0.47 | 0.85 | 1.52 | 0.72 | 0.81 | 0.98 | 1.04 | 1.66 | 0.82 | 0.70 | 0.85 | 1.15 | 1.24 |
| 4.85 | 0.85 | 2.08 | 0.54 | 0.87 | 1.48 | 0.75 | 0.77 | 1.00 | 1.11 | 1.52 | 0.83 | 0.64 | 0.84 | 1.11 | 1.21 |
| 4.95 | 0.72 | 1.76 | 0.57 | 1.01 | 1.49 | 0.84 | 0.72 | 1.17 | 1.05 | 1.35 | 0.84 | 0.64 | 0.81 | 1.19 | 1.18 |
| 5.05 | 0.67 | 1.84 | 0.64 | 0.73 | 1.42 | 1.10 | 0.64 | 0.96 | 1.20 | 1.19 | 0.88 | 0.64 | 0.98 | 1.19 | 1.17 |
| 5.15 | 0.69 | 1.78 | 0.67 | 0.65 | 1.48 | 1.03 | 0.66 | 0.75 | 1.22 | 1.09 | 0.83 | 0.60 | 1.19 | 1.15 | 1.18 |
| 5.25 | 0.60 | 1.71 | 0.67 | 0.84 | 1.42 | 1.15 | 0.68 | 0.97 | 1.22 | 1.02 | 0.90 | 0.64 | 1.01 | 1.23 | 1.14 |
| 5.35 | 0.56 | 1.70 | 0.76 | 0.87 | 1.30 | 1.21 | 0.62 | 1.14 | 1.19 | 0.91 | 0.83 | 0.66 | 0.92 | 1.10 | 1.18 |
| 5.45 | 0.54 | 1.89 | 0.82 | 0.89 | 1.32 | 0.92 | 0.66 | 0.88 | 1.30 | 0.86 | 0.88 | 0.70 | 0.94 | 1.10 | 1.20 |
| 5.55 | 0.52 | 1.50 | 0.85 | 1.04 | 1.39 | 1.52 | 0.63 | 1.12 | 1.18 | 0.80 | 0.80 | 0.71 | 0.93 | 1.15 | 1.21 |
| 5.65 | 0.39 | 1.44 | 0.86 | 1.06 | 1.28 | 1.43 | 0.69 | 0.92 | 1.22 | 0.80 | 0.80 | 0.70 | 1.29 | 1.19 | 1.13 |
| 5.75 | 0.40 | 1.62 | 0.94 | 1.08 | 1.30 | 1.40 | 0.65 | 1.06 | 1.25 | 0.76 | 0.88 | 0.73 | 0.98 | 1.14 | 1.21 |
| 5.85 | 0.50 | 1.61 | 0.95 | 1.00 | 1.21 | 1.18 | 0.66 | 1.02 | 1.35 | 0.75 | 0.92 | 0.78 | 0.97 | 1.18 | 1.17 |
| 5.95 | 0.49 | 1.47 | 1.03 | 1.05 | 1.14 | 1.72 | 0.73 | 0.80 | 1.29 | 0.75 | 0.94 | 0.82 | 1.08 | 1.08 | 1.09 |

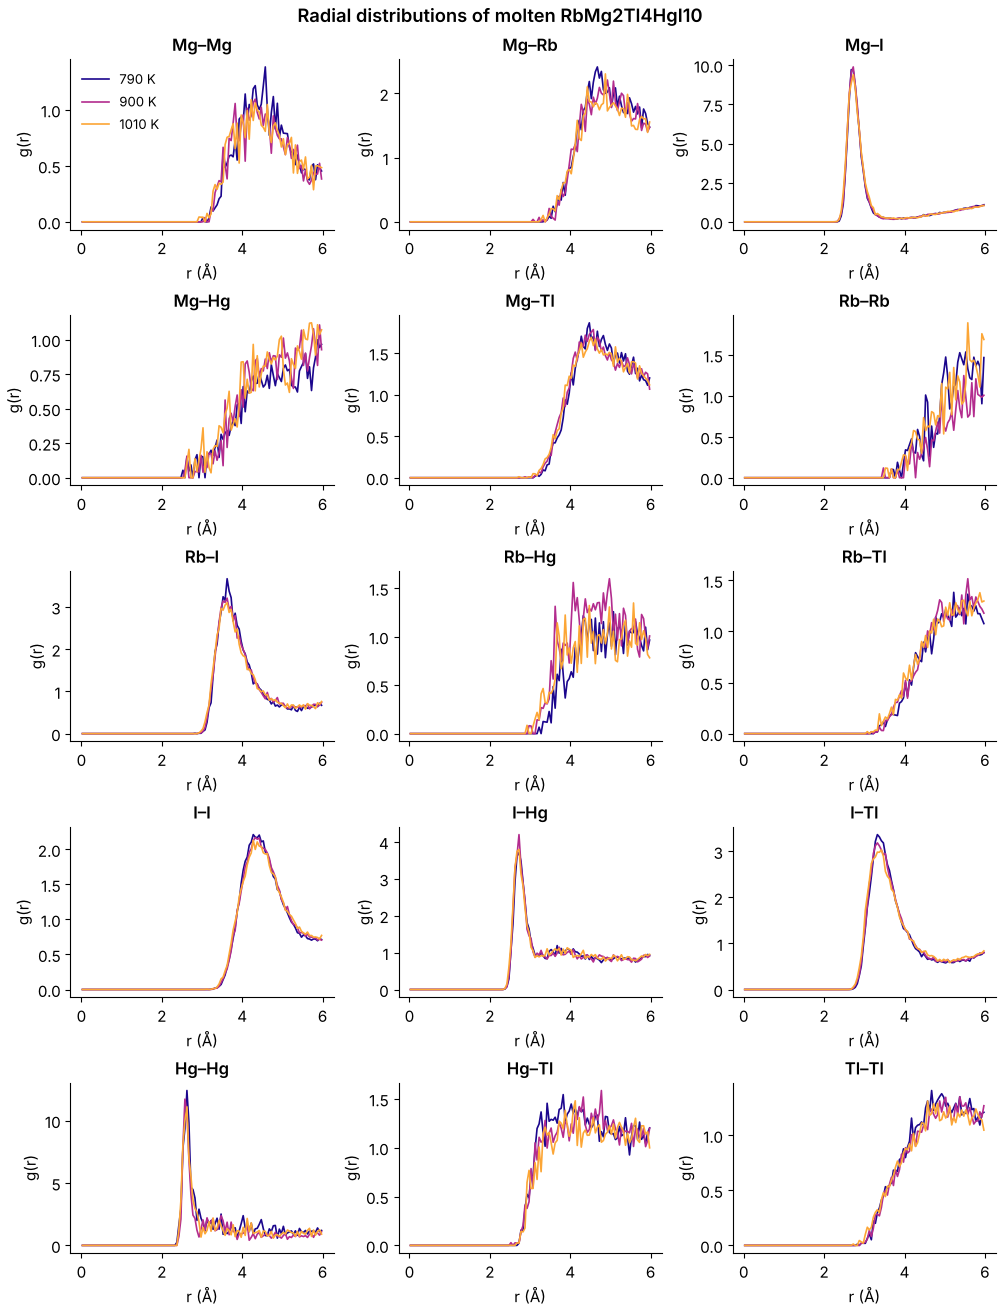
The radial distribution of each pair of elements in molten RbMg2Tl4HgI10, at 790, 900 and 1010 K.

The number of neighbours is the integral of 4πr²ρ g(r) out to the minimum after the first peak, on the finer steps. A peak under 0.8 doesn't count, and a pair is left out unless g(r), smoothed, then falls to under 1 and under 0.6 of the peak within the range gathered.

| T (K) | Pair | Peak (Å) | Height | Minimum (Å) | Of the second round the first | Of the first round the second |
| --- | --- | --- | --- | --- | --- | --- |
| 790 | Mg–Mg | 4.58 | 1.4 | 5.65 | 1.05 | 1.05 |
| 900 | Mg–Mg | 3.83 | 1.1 | 5.70 | 0.95 | 0.95 |
| 1010 | Mg–Mg | 4.23 | 1.1 | 5.80 | 0.97 | 0.97 |
| 790 | Mg–I | 2.68 | 9.7 | 3.80 | 4.23 | 0.85 |
| 900 | Mg–I | 2.73 | 9.9 | 3.75 | 4.14 | 0.83 |
| 1010 | Mg–I | 2.73 | 9.4 | 3.85 | 4.19 | 0.84 |
| 790 | Rb–I | 3.62 | 3.7 | 5.40 | 7.89 | 0.79 |
| 900 | Rb–I | 3.62 | 3.2 | 5.20 | 7.10 | 0.71 |
| 1010 | Rb–I | 3.62 | 3.1 | 5.40 | 7.35 | 0.74 |
| 790 | I–Hg | 2.73 | 3.7 | 4.80 | 0.51 | 5.15 |
| 900 | I–Hg | 2.73 | 4.2 | 4.60 | 0.44 | 4.36 |
| 1010 | I–Hg | 2.73 | 3.8 | 4.90 | 0.52 | 5.15 |
| 790 | I–Tl | 3.33 | 3.4 | 5.05 | 2.65 | 6.62 |
| 900 | I–Tl | 3.33 | 3.2 | 5.25 | 2.74 | 6.84 |
| 1010 | I–Tl | 3.43 | 3.0 | 5.15 | 2.59 | 6.49 |
| 900 | Hg–Hg | 2.58 | 11.7 | 4.30 | 0.56 | 0.56 |
| 1010 | Hg–Hg | 2.62 | 11.1 | 4.70 | 0.68 | 0.68 |

## Diffusion

The mean squared displacement of Mg, in Å²:

| Time (ps) | 790 K | 900 K | 1010 K |
| --- | --- | --- | --- |
| 0.1 | 0.23 | 0.25 | 0.29 |
| 0.2 | 0.41 | 0.46 | 0.52 |
| 0.3 | 0.59 | 0.65 | 0.76 |
| 0.4 | 0.74 | 0.83 | 0.97 |
| 0.7 | 1.15 | 1.33 | 1.59 |
| 1.2 | 1.79 | 2.13 | 2.62 |
| 1.9 | 2.52 | 3.16 | 3.97 |
| 3.1 | 3.60 | 4.73 | 6.15 |
| 5.0 | 5.20 | 7.05 | 9.40 |
| 7.5 | 7.18 | 9.76 | 13.64 |
| 10.0 | 8.97 | 12.29 | 17.50 |
| 12.5 | 10.77 | 14.33 | 21.75 |
| 15.0 | 12.66 | 16.65 | 26.17 |
| 17.5 | 14.58 | 18.85 | 30.77 |
| 20.0 | 16.37 | 20.86 | 35.48 |

The mean squared displacement of Rb, in Å²:

| Time (ps) | 790 K | 900 K | 1010 K |
| --- | --- | --- | --- |
| 0.1 | 0.20 | 0.23 | 0.26 |
| 0.2 | 0.63 | 0.71 | 0.81 |
| 0.3 | 1.05 | 1.19 | 1.38 |
| 0.4 | 1.41 | 1.61 | 1.89 |
| 0.7 | 2.31 | 2.66 | 3.19 |
| 1.2 | 3.47 | 4.06 | 4.97 |
| 1.9 | 4.89 | 5.77 | 7.20 |
| 3.1 | 7.19 | 8.43 | 10.64 |
| 5.0 | 10.64 | 12.40 | 15.56 |
| 7.5 | 14.63 | 17.78 | 21.12 |
| 10.0 | 18.70 | 23.08 | 26.10 |
| 12.5 | 22.12 | 29.31 | 30.75 |
| 15.0 | 26.81 | 35.80 | 35.52 |
| 17.5 | 31.82 | 42.56 | 40.71 |
| 20.0 | 34.58 | 47.47 | 46.65 |

The mean squared displacement of I, in Å²:

| Time (ps) | 790 K | 900 K | 1010 K |
| --- | --- | --- | --- |
| 0.1 | 0.14 | 0.15 | 0.17 |
| 0.2 | 0.42 | 0.45 | 0.52 |
| 0.3 | 0.69 | 0.77 | 0.88 |
| 0.4 | 0.94 | 1.05 | 1.22 |
| 0.7 | 1.58 | 1.81 | 2.18 |
| 1.2 | 2.50 | 2.96 | 3.67 |
| 1.9 | 3.59 | 4.37 | 5.57 |
| 3.1 | 5.18 | 6.61 | 8.61 |
| 5.0 | 7.60 | 9.91 | 13.25 |
| 7.5 | 10.65 | 13.88 | 19.36 |
| 10.0 | 13.45 | 17.42 | 24.80 |
| 12.5 | 16.11 | 20.52 | 30.42 |
| 15.0 | 18.80 | 23.66 | 36.14 |
| 17.5 | 21.60 | 26.72 | 41.08 |
| 20.0 | 23.90 | 29.93 | 46.58 |

The mean squared displacement of Hg, in Å²:

| Time (ps) | 790 K | 900 K | 1010 K |
| --- | --- | --- | --- |
| 0.1 | 0.09 | 0.10 | 0.11 |
| 0.2 | 0.30 | 0.33 | 0.37 |
| 0.3 | 0.60 | 0.66 | 0.73 |
| 0.4 | 0.94 | 1.03 | 1.15 |
| 0.7 | 1.94 | 2.14 | 2.46 |
| 1.2 | 3.34 | 3.84 | 4.56 |
| 1.9 | 4.92 | 5.88 | 7.26 |
| 3.1 | 7.27 | 8.90 | 11.64 |
| 5.0 | 10.76 | 13.24 | 18.55 |
| 7.5 | 15.07 | 19.56 | 27.78 |
| 10.0 | 18.64 | 26.17 | 35.87 |
| 12.5 | 22.17 | 30.42 | 44.48 |
| 15.0 | 26.46 | 35.12 | 52.84 |
| 17.5 | 28.97 | 38.83 | 62.21 |
| 20.0 | 32.50 | 42.79 | 70.63 |

The mean squared displacement of Tl, in Å²:

| Time (ps) | 790 K | 900 K | 1010 K |
| --- | --- | --- | --- |
| 0.1 | 0.09 | 0.10 | 0.11 |
| 0.2 | 0.32 | 0.35 | 0.39 |
| 0.3 | 0.61 | 0.67 | 0.77 |
| 0.4 | 0.92 | 1.02 | 1.18 |
| 0.7 | 1.82 | 2.07 | 2.45 |
| 1.2 | 3.01 | 3.60 | 4.37 |
| 1.9 | 4.37 | 5.58 | 6.82 |
| 3.1 | 6.38 | 8.69 | 10.79 |
| 5.0 | 9.49 | 13.08 | 17.22 |
| 7.5 | 13.54 | 18.91 | 26.50 |
| 10.0 | 17.41 | 23.97 | 35.59 |
| 12.5 | 21.21 | 28.95 | 44.88 |
| 15.0 | 25.42 | 33.60 | 54.69 |
| 17.5 | 28.62 | 38.50 | 63.45 |
| 20.0 | 32.25 | 43.11 | 73.80 |

D is a sixth of the slope between a tenth and four tenths of the run, with an error from resampling the atoms. The table has it in 10⁻⁵ cm²/s, which is a tenth of an Å²/ps.

| Element | 790 K | 900 K | 1010 K |
| --- | --- | --- | --- |
| Mg | 1.23 ± 0.15 | 1.52 ± 0.20 | 2.88 ± 0.38 |
| Rb | 2.72 ± 0.30 | 3.98 ± 0.64 | 3.37 ± 0.58 |
| I | 1.81 ± 0.09 | 2.18 ± 0.11 | 3.68 ± 0.18 |
| Hg | 2.40 ± 0.30 | 3.23 ± 0.76 | 5.75 ± 1.28 |
| Tl | 2.53 ± 0.21 | 3.30 ± 0.26 | 6.24 ± 0.52 |

## Ionic conductivity

If the ions moved independently with their nominal charges, σ would be Σ N q² D / (V kT), which is 16.02 S/cm when q is in e, D in Å²/ps, V in Å³ and kT in eV. At 790 K that is 16.02 × (32 × 2² × 0.1234 + 16 × 1² × 0.2715 + 160 × 1² × 0.1809 + 16 × 1² × 0.2396 + 64 × 1² × 0.2528)/(14086 × 0.0681) = 1.15 S/cm. Ions that are bound in a complex move together and carry less. So the second value uses the growth of the squared total dipole, Σ q r, between 1 and 3 ps, in the place of 6 t Σ N q² D. Its error is from five blocks.

| T (K) | Independent (S/cm) | Dipole's growth over 6 t V (e²/Å ps) | Together (S/cm) |
| --- | --- | --- | --- |
| 790 | 1.15 ± 0.05 | 2.97e-3 ± 5.31e-4 | 0.70 ± 0.12 |
| 900 | 1.22 ± 0.05 | 3.98e-3 ± 1.23e-3 | 0.82 ± 0.25 |
| 1010 | 1.84 ± 0.08 | 4.61e-3 ± 8.70e-4 | 0.85 ± 0.16 |

## Viscosity

The viscosity is V/kT times the integral of a shear stress's correlation with itself. Five independent shear stresses were followed, each in two halves of the run, and the error is the standard error of those ten. The table has the integral in mPa s against its upper limit.

| Limit (ps) | 790 K | 900 K | 1010 K |
| --- | --- | --- | --- |
| 0.2 | 0.72 ± 0.04 | 0.63 ± 0.04 | 0.58 ± 0.04 |
| 0.4 | 0.88 ± 0.06 | 0.79 ± 0.05 | 0.62 ± 0.06 |
| 0.6 | 0.97 ± 0.09 | 0.94 ± 0.08 | 0.68 ± 0.09 |
| 0.8 | 1.00 ± 0.12 | 1.06 ± 0.10 | 0.73 ± 0.12 |
| 1.0 | 1.01 ± 0.15 | 1.12 ± 0.12 | 0.70 ± 0.13 |
| 1.2 | 1.02 ± 0.17 | 1.16 ± 0.14 | 0.68 ± 0.12 |
| 1.4 | 0.98 ± 0.18 | 1.20 ± 0.15 | 0.68 ± 0.12 |
| 1.6 | 0.97 ± 0.19 | 1.30 ± 0.15 | 0.66 ± 0.12 |
| 1.8 | 0.96 ± 0.20 | 1.37 ± 0.17 | 0.68 ± 0.12 |
| 2.0 | 0.98 ± 0.21 | 1.44 ± 0.18 | 0.68 ± 0.12 |
| 2.2 | 1.01 ± 0.21 | 1.48 ± 0.19 | 0.68 ± 0.13 |
| 2.4 | 1.05 ± 0.21 | 1.55 ± 0.20 | 0.70 ± 0.15 |
| 2.6 | 1.09 ± 0.21 | 1.59 ± 0.22 | 0.74 ± 0.16 |
| 2.8 | 1.15 ± 0.21 | 1.60 ± 0.23 | 0.71 ± 0.16 |
| 3.0 | 1.20 ± 0.21 | 1.64 ± 0.22 | 0.71 ± 0.18 |
| 3.2 | 1.20 ± 0.21 | 1.64 ± 0.23 | 0.72 ± 0.19 |
| 3.4 | 1.20 ± 0.22 | 1.62 ± 0.24 | 0.70 ± 0.19 |
| 3.6 | 1.18 ± 0.24 | 1.62 ± 0.25 | 0.68 ± 0.19 |
| 3.8 | 1.13 ± 0.26 | 1.63 ± 0.25 | 0.68 ± 0.18 |
| 4.0 | 1.13 ± 0.29 | 1.59 ± 0.26 | 0.71 ± 0.18 |

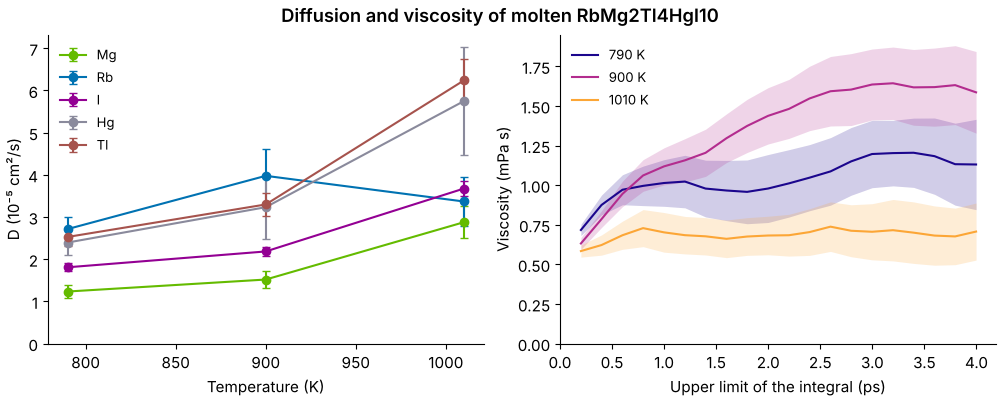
Each element's diffusion coefficient in molten RbMg2Tl4HgI10 against temperature (left), and the Green–Kubo integral of its shear stress with its standard error (right). Its noise grows with the limit, so a viscosity is read from the first stretch that rises by under 15%, if there is one, and leaves out any later drift.

Noise grows with the limit, so the value taken is the mean over the first stretch, from 0.6, 1, 1.4 or 2 ps to twice that, in which the integral rises by under 15%. Half that stretch's change is added to its error in quadrature. Failing such a stretch the last is used, and gives only a lower limit if the rise is larger than the error. At 790 K it is 1.00 ± 0.14 mPa s, from 0.6 to 1.2 ps. At 900 K it is 1.58 ± 0.24 mPa s, from 2 to 4 ps. At 1010 K it is 0.70 ± 0.11 mPa s, from 0.6 to 1.2 ps.
